# Band edges against the vacuum: Si3Sn2Se9O, polymorph F2

The nominal charges in Si3Sn2Se9O are Si +4, Sn +4, Se -2 and O -2.

## Set-up

The slabs are cut from polymorph F2, in its state F2-1, as DFT relaxed it. The slabs are those of the surface energies, with the same indices.

A crystal's levels have no zero of their own, so a slab ties them to the vacuum. A thin slab's own levels are moved by its faces and by confinement, so the crystal's edges are carried into it instead, by the potential at the cores of the atoms in its middle. The ionisation energy runs from the valence top to the vacuum, and the electron affinity from the conduction bottom. Both depend on the face, through its dipole.

## The crystal

In r²SCAN+rVV10 on a 3×3×2 mesh, VASP printed the potential at each atom's core, and the levels at the k-points of the two edges:

```
 average (electrostatic) potential at core
       1-122.8878       2-122.8967       3-122.8878       4-122.8967       5 -90.7534
       6 -90.7643       7 -90.9927       8 -90.8405       9 -90.9837      10 -90.7951
      11 -90.9928      12 -90.7643      13 -90.7535      14 -91.1004      15 -90.7952
      16 -90.9838      17 -59.9102      18 -59.8770      19 -59.8926      20 -59.9356
      21 -59.8681      22 -59.9508      23 -59.8644      24 -59.8969      25 -59.9008
      26 -59.9273      27 -59.8904      28 -59.9119      29 -59.9165      30 -59.8785
      31 -59.8972      32 -59.8943      33 -59.8884      34 -59.9008      35 -59.8884
      36 -59.8942      37 -59.8972      38 -59.8785      39 -59.9166      40 -59.9120
      41 -59.8904      42 -59.9273      43 -59.9008      44 -59.8968      45 -59.8644
      46 -59.9508      47 -59.8681      48 -59.9357      49 -59.8926      50 -59.8770
      51 -59.9102      52 -59.9009      53 -84.4045      54 -84.4264      55 -84.3345
      56 -84.3197      57 -84.3196      58 -84.3346      59 -84.4263      60 -84.4045

 k-point     1 :       0.0000    0.0000    0.0000
  band No.  band energies     occupation 
    198       1.7874      2.00000
    199       1.8255      2.00000
    200       1.8388      2.00000
    201       3.6638      0.00000
    202       3.7251      0.00000
    203       3.9203      0.00000

 k-point     3 :       0.0000    0.3333    0.0000
  band No.  band energies     occupation 
    198       1.6805      2.00000
    199       1.7072      2.00000
    200       1.8013      2.00000
    201       3.6517      0.00000
    202       3.7670      0.00000
    203       3.9584      0.00000
```

The highest filled level is 1.839 eV and the lowest empty one 3.652, on the crystal's own zero. The earlier run of this state, which is given with its DFT results, found on its k-mesh a top 0.000 eV above this one, so at 1.839 eV, and a gap of 1.813. The crystal's edges here are those of a k-mesh, which misses the true ones. The band structure's fine path has a gap of 1.76 eV, 3% narrower. With its edges, each ionisation energy is unchanged and each affinity higher by 0.06 eV, which the ± leaves out. Any levels shifted by HSE06, and the barriers, move with them.

## The (001) face

The slab has 60 atoms in 1 repeat of the crystal, and as cut is 18.8 Å thick. No thicker one was run in DFT.

This is VASP's electrostatic energy of an electron, averaged over planes, on the slab's own zero. Each pair is a height above the slab's middle in Å and the energy in eV.

```
−16.02 4.515; −15.52 4.515; −15.02 4.515; −14.52 4.515; −14.02 4.515; −13.52 4.515; −13.02 4.515; −12.52 4.514; −12.02 4.513; −11.52 4.506; −11.02 4.475; −10.52 4.327; −10.02 3.625; −9.52 1.516; −9.02 0.066; −8.52 −1.614; −8.02 −3.105; −7.52 −3.012; −7.02 −4.427; −6.52 −3.597; −6.02 −4.603; −5.52 −4.318; −5.02 −3.138; −4.52 −2.335; −4.02 −2.660; −3.52 −3.588; −3.02 −3.635; −2.52 −3.093; −2.02 −2.915; −1.52 −3.396; −1.02 −3.677; −0.52 −3.624; −0.02 −3.495; 0.48 −3.474; 0.98 −3.511; 1.48 −3.915; 1.98 −3.802; 2.48 −4.159; 2.98 −3.556; 3.48 −4.228; 3.98 −3.376; 4.48 −3.522; 4.98 −3.263; 5.48 −3.713; 5.98 −4.276; 6.48 −4.549; 6.98 −4.125; 7.48 −4.295; 7.98 −3.652; 8.48 −1.121; 8.98 0.392; 9.48 2.033; 9.98 3.123; 10.48 4.181; 10.98 4.412; 11.48 4.463; 11.98 4.473; 12.48 4.475; 12.98 4.475; 13.48 4.475; 13.98 4.475; 14.48 4.475; 14.98 4.475; 15.48 4.475; 15.98 4.475
```

The vacuum level, read 1.5 Å from the cell's edge, is 4.515 eV below the slab and 4.475 above it. It changes by 0.000 eV over the next 0.7 Å inward.

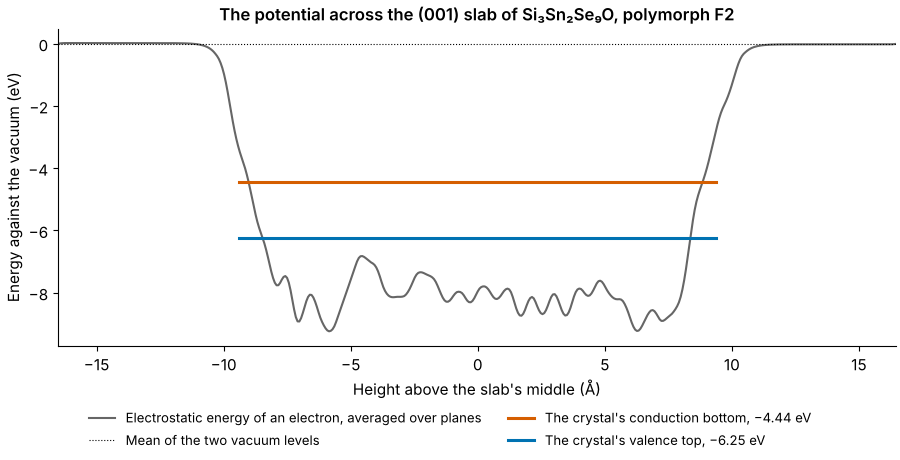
The potential across the (001) slab in r²SCAN+rVV10, with the crystal's band edges placed on it.

VASP printed the potential at each atom's core, and the levels at the k-points of the slab's highest filled one and its lowest empty one:

```
 average (electrostatic) potential at core
       1-126.3601       2-126.2089       3-126.3958       4-126.3729       5 -94.0570
       6 -94.3278       7 -94.4140       8 -94.5144       9 -94.4738      10 -94.3651
      11 -94.3640      12 -94.3841      13 -94.4553      14 -94.3469      15 -94.4034
      16 -94.2006      17 -63.3820      18 -63.1648      19 -62.3569      20 -63.4917
      21 -63.2863      22 -63.3900      23 -63.2916      24 -63.5265      25 -63.4602
      26 -63.4192      27 -63.4396      28 -63.4938      29 -63.3830      30 -63.4957
      31 -63.5366      32 -63.4707      33 -63.4962      34 -63.4795      35 -63.4857
      36 -63.5466      37 -63.4753      38 -63.5206      39 -63.4972      40 -63.5641
      41 -63.4427      42 -63.5510      43 -63.5856      44 -63.4392      45 -63.4963
      46 -63.3247      47 -63.3294      48 -63.3611      49 -63.5208      50 -63.3735
      51 -63.2692      52 -63.1671      53 -87.9886      54 -87.9026      55 -88.0042
      56 -87.9293      57 -87.9217      58 -87.8756      59 -87.8125      60 -87.9264

 k-point     2 :       0.5000    0.0000    0.0000
  band No.  band energies     occupation 
    198      -1.8490      2.00000
    199      -1.7520      2.00000
    200      -1.6331      2.00000
    201       0.0960      0.00000
    202       0.2323      0.00000
    203       0.3193      0.00000

 k-point     1 :       0.0000    0.0000    0.0000
  band No.  band energies     occupation 
    198      -1.7473      2.00000
    199      -1.7105      2.00000
    200      -1.6337      2.00000
    201      -0.1265      0.00000
    202      -0.0543      0.00000
    203       0.2327      0.00000
```

The potential at each atom's core, in eV, is compared with that at the same site of the crystal. The atoms marked as inner give the shift between the two zeros, and the others show how far the face's influence reaches.

| Atom | Height (Å) | In the slab | In the crystal | Shift | Inner |
| --- | --- | --- | --- | --- | --- |
| Se 17 | −9.23 | −63.382 | −59.877 | −3.505 |  |
| Se 18 | −9.02 | −63.165 | −59.897 | −3.268 |  |
| Se 19 | −8.24 | −62.357 | −59.951 | −2.406 |  |
| Si 5 | −8.10 | −94.057 | −90.984 | −3.073 |  |
| Sn 53 | −7.78 | −87.989 | −84.404 | −3.584 |  |
| Se 20 | −7.57 | −63.492 | −59.927 | −3.564 |  |
| O 1 | −7.13 | −126.360 | −122.897 | −3.463 |  |
| Si 6 | −6.89 | −94.328 | −90.993 | −3.335 |  |
| O 2 | −6.89 | −126.209 | −122.888 | −3.321 |  |
| Se 21 | −6.69 | −63.286 | −59.888 | −3.398 |  |
| Si 7 | −6.10 | −94.414 | −91.100 | −3.314 |  |
| Se 23 | −5.99 | −63.292 | −59.927 | −3.364 |  |
| Si 8 | −5.84 | −94.514 | −90.993 | −3.522 |  |
| Se 22 | −5.59 | −63.390 | −59.888 | −3.502 |  |
| O 3 | −5.53 | −126.396 | −122.888 | −3.508 |  |
| O 4 | −4.95 | −126.373 | −122.897 | −3.476 |  |
| Se 24 | −4.76 | −63.526 | −59.951 | −3.576 |  |
| Sn 54 | −4.72 | −87.903 | −84.404 | −3.498 |  |
| Se 25 | −3.92 | −63.460 | −59.897 | −3.563 |  |
| Si 9 | −3.87 | −94.474 | −90.984 | −3.490 |  |
| Se 26 | −3.34 | −63.419 | −59.864 | −3.555 | yes |
| Se 27 | −3.11 | −63.440 | −59.877 | −3.563 | yes |
| Sn 55 | −2.75 | −88.004 | −84.426 | −3.578 | yes |
| Se 28 | −2.68 | −63.494 | −59.868 | −3.626 | yes |
| Se 29 | −1.98 | −63.383 | −59.879 | −3.505 | yes |
| Si 10 | −1.71 | −94.365 | −90.764 | −3.601 | yes |
| Se 30 | −1.50 | −63.496 | −59.936 | −3.560 | yes |
| Se 31 | −0.82 | −63.537 | −59.917 | −3.620 | yes |
| Sn 56 | −0.77 | −87.929 | −84.335 | −3.595 | yes |
| Se 32 | −0.74 | −63.471 | −59.894 | −3.577 | yes |
| Se 33 | 0.01 | −63.496 | −59.890 | −3.606 | yes |
| Si 11 | 0.22 | −94.364 | −90.795 | −3.569 | yes |
| Se 34 | 0.38 | −63.480 | −59.893 | −3.587 | yes |
| Sn 57 | 1.14 | −87.922 | −84.320 | −3.602 | yes |
| Se 35 | 1.19 | −63.486 | −59.912 | −3.574 | yes |
| Se 36 | 1.28 | −63.547 | −59.901 | −3.646 | yes |
| Se 37 | 1.99 | −63.475 | −59.901 | −3.574 | yes |
| Se 38 | 2.18 | −63.521 | −59.897 | −3.624 | yes |
| Si 12 | 2.18 | −94.384 | −90.753 | −3.631 | yes |
| Se 39 | 2.91 | −63.497 | −59.910 | −3.587 | yes |
| Si 13 | 3.02 | −94.455 | −90.841 | −3.615 | yes |
| Se 40 | 3.13 | −63.564 | −59.910 | −3.654 | yes |
| Se 41 | 3.82 | −63.443 | −59.897 | −3.546 |  |
| Si 14 | 3.84 | −94.347 | −90.754 | −3.593 |  |
| Se 42 | 4.04 | −63.551 | −59.901 | −3.650 |  |
| Se 43 | 4.75 | −63.586 | −59.901 | −3.685 |  |
| Se 44 | 4.97 | −63.439 | −59.912 | −3.527 |  |
| Sn 58 | 5.00 | −87.876 | −84.320 | −3.556 |  |
| Se 45 | 5.68 | −63.496 | −59.893 | −3.604 |  |
| Si 15 | 5.93 | −94.403 | −90.795 | −3.608 |  |
| Se 48 | 6.13 | −63.361 | −59.916 | −3.445 |  |
| Se 46 | 6.57 | −63.325 | −59.890 | −3.434 |  |
| Sn 59 | 6.80 | −87.812 | −84.335 | −3.478 |  |
| Se 47 | 6.85 | −63.329 | −59.894 | −3.435 |  |
| Si 16 | 7.68 | −94.201 | −90.764 | −3.436 |  |
| Se 49 | 7.69 | −63.521 | −59.936 | −3.585 |  |
| Sn 60 | 7.73 | −87.926 | −84.426 | −3.500 |  |
| Se 50 | 8.28 | −63.373 | −59.879 | −3.495 |  |
| Se 51 | 8.69 | −63.269 | −59.868 | −3.401 |  |
| Se 52 | 9.47 | −63.167 | −59.864 | −3.303 |  |

The 22 inner atoms' mean shift is −3.593 eV, with a scatter of 0.029 about a slope that, if it went on, would drop 0.08 eV from the middle to a side.

So the crystal's valence top lies at 1.839 + (−3.593) = −1.754 eV on the slab's zero. The ionisation energy is 4.495 − (−1.754) = 6.249 eV, as the mean of 6.27 below and 6.23 above. The electron affinity is that less the gap, 6.249 − 1.813 = 4.436 eV.

To test the mesh, the slab's starting geometry is run on 2×2×1 and on 3×3×1. The cores' potentials and the planar averages, on each in turn:

```
 average (electrostatic) potential at core
       1-126.3345       2-126.2093       3-126.3851       4-126.3487       5 -94.0703
       6 -94.3288       7 -94.3963       8 -94.5046       9 -94.4469      10 -94.3617
      11 -94.3629      12 -94.3893      13 -94.4674      14 -94.3557      15 -94.4146
      16 -94.1802      17 -63.3730      18 -63.1362      19 -62.3519      20 -63.4754
      21 -63.2906      22 -63.3592      23 -63.3058      24 -63.5450      25 -63.4691
      26 -63.4140      27 -63.4482      28 -63.4966      29 -63.3828      30 -63.4952
      31 -63.5446      32 -63.4685      33 -63.4928      34 -63.4878      35 -63.4874
      36 -63.5553      37 -63.4742      38 -63.5238      39 -63.5049      40 -63.5654
      41 -63.4470      42 -63.5705      43 -63.6054      44 -63.4488      45 -63.5230
      46 -63.3166      47 -63.3712      48 -63.3561      49 -63.5241      50 -63.4091
      51 -63.2797      52 -63.1258      53 -87.9548      54 -87.9206      55 -88.0182
      56 -87.9301      57 -87.9148      58 -87.8784      59 -87.8235      60 -87.9205

−15.02 4.532; −13.52 4.532; −12.02 4.532; −10.52 4.358; −9.02 −0.051; −7.52 −2.815; −6.02 −4.516; −4.52 −2.299; −3.02 −3.678; −1.52 −3.399; −0.02 −3.497; 1.48 −3.918; 2.98 −3.584; 4.48 −3.547; 5.98 −4.425; 7.48 −4.407; 8.98 0.430; 10.48 4.210; 11.98 4.465; 13.48 4.466; 14.98 4.466

 average (electrostatic) potential at core
       1-126.3307       2-126.2052       3-126.3843       4-126.3451       5 -94.0703
       6 -94.3292       7 -94.3932       8 -94.5045       9 -94.4480      10 -94.3646
      11 -94.3661      12 -94.3919      13 -94.4703      14 -94.3591      15 -94.4158
      16 -94.1842      17 -63.3711      18 -63.1346      19 -62.3510      20 -63.4750
      21 -63.2909      22 -63.3624      23 -63.3075      24 -63.5478      25 -63.4704
      26 -63.4164      27 -63.4503      28 -63.4970      29 -63.3862      30 -63.4977
      31 -63.5458      32 -63.4704      33 -63.4957      34 -63.4892      35 -63.4888
      36 -63.5575      37 -63.4761      38 -63.5266      39 -63.5077      40 -63.5669
      41 -63.4478      42 -63.5714      43 -63.6080      44 -63.4474      45 -63.5265
      46 -63.3186      47 -63.3711      48 -63.3588      49 -63.5219      50 -63.4062
      51 -63.2827      52 -63.1378      53 -87.9570      54 -87.9234      55 -88.0214
      56 -87.9327      57 -87.9179      58 -87.8809      59 -87.8226      60 -87.9202

−15.02 4.534; −13.52 4.534; −12.02 4.534; −10.52 4.359; −9.02 −0.051; −7.52 −2.815; −6.02 −4.516; −4.52 −2.300; −3.02 −3.679; −1.52 −3.401; −0.02 −3.499; 1.48 −3.920; 2.98 −3.585; 4.48 −3.548; 5.98 −4.426; 7.48 −4.407; 8.98 0.429; 10.48 4.211; 11.98 4.466; 13.48 4.467; 14.98 4.467
```

The vacuum level less the inner cores' mean is 4.499 − (−72.445) = 76.944 eV on the first, and 4.500 − (−72.447) = 76.947 on the second.

At each point of the relaxation the driver returned the mean vacuum level and the held cores' mean potential, in eV.

| Point | Vacuum | Cores | Difference |
| --- | --- | --- | --- |
| 1 | 4.499 | −72.445 | 76.944 |
| 2 | 4.495 | −72.442 | 76.937 |

For both energies the error in eV is 0.029 for the inner cores' scatter, 0.079 for the field inside, 0.007 for the last step of the relaxation and 0.003 for the mesh, which combine as √(0.029² + 0.079² + 0.007² + 0.003²) = 0.084. The slab's highest filled level lies 0.12 eV above the crystal's valence top. Within the atoms' spheres it is 94% Se p and 4% O p, with 93% on the 25% of the atoms that lie within 2.5 Å of the outermost. The slab's lowest empty level lies 0.19 eV below the crystal's conduction bottom. Within the atoms' spheres it is 57% Se p, 22% Sn s and 10% Se s, with 64% on the 25% of the atoms that lie within 2.5 Å of the outermost.

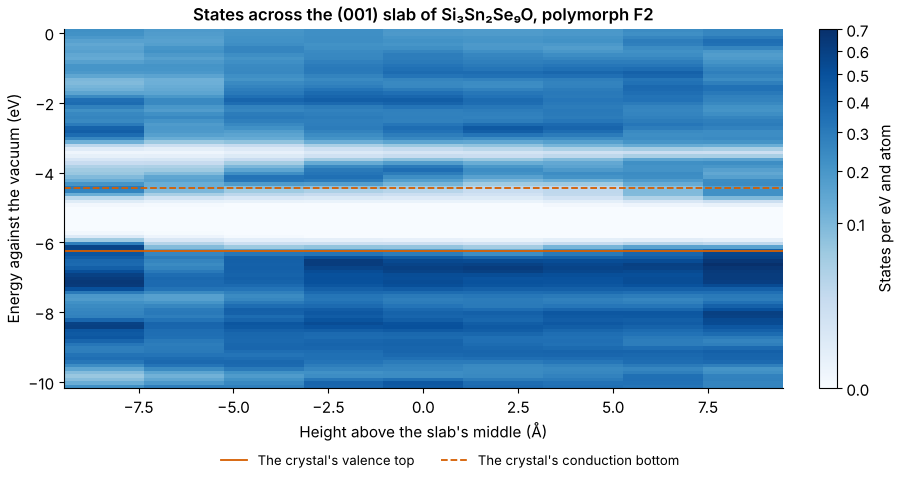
The density of states in slices across the (001) slab in r²SCAN+rVV10, counting only what lies within the atoms' spheres, with each atom shared between its two nearest slices. It comes from a 2×2×1 mesh with each level broadened by a Gaussian of 0.1 eV, so edges are blurred and a wide band can show false dips. The colour scale is stretched at its low end, so that faint states show.

These are the states per eV and atom near the edges, by slices of height in Å. Energies are in eV from the crystal's valence top.

| Energy | −9.5 to −7.4 | −7.4 to −5.3 | −5.3 to −3.2 | −3.2 to −1.1 | −1.1 to 1.1 | 1.1 to 3.2 | 3.2 to 5.3 | 5.3 to 7.4 | 7.4 to 9.5 |
| --- | --- | --- | --- | --- | --- | --- | --- | --- | --- |
| −2.48 | 0.466 | 0.344 | 0.380 | 0.364 | 0.366 | 0.345 | 0.341 | 0.307 | 0.297 |
| −2.28 | 0.472 | 0.356 | 0.414 | 0.428 | 0.447 | 0.431 | 0.387 | 0.363 | 0.413 |
| −2.08 | 0.587 | 0.397 | 0.472 | 0.529 | 0.497 | 0.429 | 0.460 | 0.441 | 0.537 |
| −1.88 | 0.278 | 0.291 | 0.361 | 0.441 | 0.396 | 0.399 | 0.451 | 0.456 | 0.587 |
| −1.68 | 0.255 | 0.303 | 0.419 | 0.436 | 0.375 | 0.356 | 0.390 | 0.386 | 0.502 |
| −1.48 | 0.220 | 0.205 | 0.307 | 0.339 | 0.299 | 0.302 | 0.291 | 0.276 | 0.340 |
| −1.28 | 0.192 | 0.169 | 0.241 | 0.324 | 0.307 | 0.315 | 0.305 | 0.294 | 0.307 |
| −1.08 | 0.503 | 0.333 | 0.327 | 0.423 | 0.439 | 0.421 | 0.422 | 0.421 | 0.421 |
| −0.88 | 0.644 | 0.372 | 0.407 | 0.502 | 0.529 | 0.498 | 0.488 | 0.523 | 0.609 |
| −0.68 | 0.595 | 0.359 | 0.407 | 0.501 | 0.525 | 0.523 | 0.514 | 0.509 | 0.620 |
| −0.48 | 0.423 | 0.262 | 0.420 | 0.577 | 0.601 | 0.619 | 0.574 | 0.589 | 0.661 |
| −0.28 | 0.383 | 0.263 | 0.422 | 0.621 | 0.545 | 0.535 | 0.523 | 0.531 | 0.654 |
| −0.08 | 0.478 | 0.256 | 0.313 | 0.322 | 0.294 | 0.228 | 0.306 | 0.390 | 0.563 |
| 0.12 | 0.576 | 0.089 | 0.062 | 0.073 | 0.071 | 0.053 | 0.106 | 0.160 | 0.156 |
| 0.32 | 0.057 | 0.006 | 0.002 | 0.002 | 0.002 | 0.001 | 0.002 | 0.003 | 0.002 |
| 0.52 | 0.000 | 0.000 | 0.000 | 0.000 | 0.000 | 0.000 | 0.000 | 0.000 | 0.000 |
| 0.72 | 0.000 | 0.000 | 0.000 | 0.000 | 0.000 | 0.000 | 0.000 | 0.000 | 0.000 |
| 0.92 | 0.000 | 0.000 | 0.000 | 0.000 | 0.000 | 0.000 | 0.000 | 0.000 | 0.000 |
| 1.12 | 0.000 | 0.000 | 0.000 | 0.000 | 0.000 | 0.000 | 0.000 | 0.000 | 0.000 |
| 1.32 | 0.000 | 0.000 | 0.000 | 0.000 | 0.000 | 0.000 | 0.000 | 0.000 | 0.001 |
| 1.52 | 0.030 | 0.012 | 0.008 | 0.006 | 0.005 | 0.005 | 0.012 | 0.040 | 0.095 |
| 1.72 | 0.264 | 0.101 | 0.059 | 0.044 | 0.034 | 0.019 | 0.027 | 0.094 | 0.220 |
| 1.92 | 0.208 | 0.129 | 0.182 | 0.173 | 0.109 | 0.058 | 0.061 | 0.132 | 0.240 |
| 2.12 | 0.093 | 0.149 | 0.329 | 0.343 | 0.230 | 0.162 | 0.211 | 0.230 | 0.167 |
| 2.32 | 0.056 | 0.060 | 0.152 | 0.308 | 0.351 | 0.234 | 0.191 | 0.212 | 0.165 |
| 2.52 | 0.020 | 0.022 | 0.052 | 0.132 | 0.177 | 0.129 | 0.141 | 0.222 | 0.228 |
| 2.72 | 0.002 | 0.002 | 0.005 | 0.014 | 0.021 | 0.018 | 0.028 | 0.046 | 0.048 |
| 2.92 | 0.004 | 0.002 | 0.005 | 0.016 | 0.024 | 0.032 | 0.046 | 0.054 | 0.049 |
| 3.12 | 0.118 | 0.062 | 0.074 | 0.122 | 0.152 | 0.144 | 0.169 | 0.206 | 0.208 |
| 3.32 | 0.363 | 0.169 | 0.154 | 0.236 | 0.295 | 0.326 | 0.301 | 0.230 | 0.232 |
| 3.52 | 0.404 | 0.192 | 0.218 | 0.297 | 0.360 | 0.451 | 0.395 | 0.294 | 0.273 |
| 3.72 | 0.247 | 0.213 | 0.285 | 0.284 | 0.278 | 0.292 | 0.319 | 0.297 | 0.287 |
| 3.92 | 0.250 | 0.221 | 0.297 | 0.287 | 0.276 | 0.280 | 0.304 | 0.266 | 0.228 |
| 4.12 | 0.277 | 0.199 | 0.272 | 0.298 | 0.326 | 0.315 | 0.297 | 0.264 | 0.214 |

## The (100) face

The slab has 60 atoms in 1 repeat of the crystal, and as cut is 9.3 Å thick. No thicker one was run in DFT.

This is VASP's electrostatic energy of an electron, averaged over planes, on the slab's own zero. Each pair is a height above the slab's middle in Å and the energy in eV.

```
−11.28 3.149; −10.78 3.149; −10.28 3.149; −9.78 3.149; −9.28 3.149; −8.78 3.148; −8.28 3.148; −7.78 3.148; −7.28 3.145; −6.78 3.135; −6.28 3.090; −5.78 2.896; −5.28 2.081; −4.78 −0.294; −4.28 −1.853; −3.78 −2.470; −3.28 −4.346; −2.78 −6.710; −2.28 −5.855; −1.78 −4.559; −1.28 −4.292; −0.78 −4.051; −0.28 −5.112; 0.22 −5.342; 0.72 −5.057; 1.22 −5.060; 1.72 −5.161; 2.22 −4.598; 2.72 −4.571; 3.22 −4.661; 3.72 −3.490; 4.22 −2.693; 4.72 −0.583; 5.22 1.780; 5.72 2.749; 6.22 2.968; 6.72 3.016; 7.22 3.026; 7.72 3.028; 8.22 3.029; 8.72 3.029; 9.22 3.029; 9.72 3.029; 10.22 3.029; 10.72 3.029; 11.22 3.029
```

The vacuum level, read 1.5 Å from the cell's edge, is 3.149 eV below the slab and 3.029 above it. It changes by 0.000 eV over the next 0.7 Å inward.

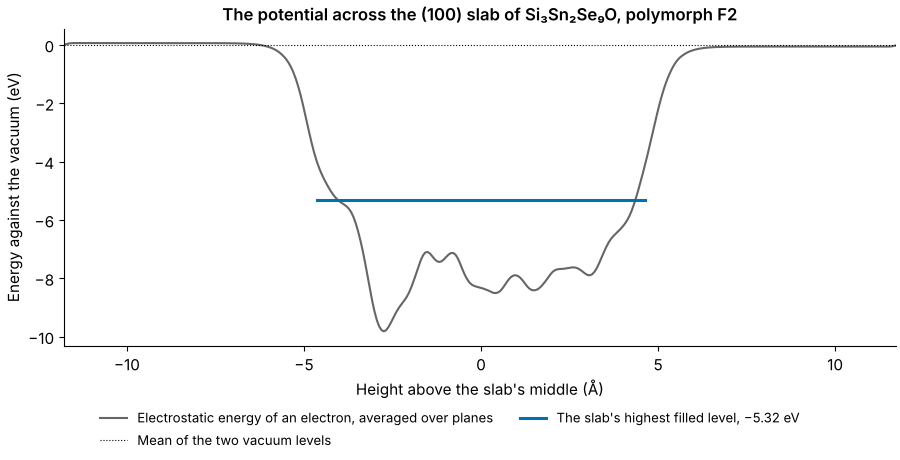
The potential across the (100) slab in r²SCAN+rVV10, with the slab's own highest filled level.

VASP printed the potential at each atom's core, and the levels at the k-points of the slab's highest filled one and its lowest empty one:

```
 average (electrostatic) potential at core
       1-127.2964       2-127.3859       3-127.4677       4-127.4969       5 -95.8586
       6 -95.8879       7 -95.6882       8 -95.4863       9 -95.8545      10 -95.4424
      11 -96.0188      12 -95.5882      13 -95.8140      14 -95.5493      15 -95.2365
      16 -96.0561      17 -64.7275      18 -64.8283      19 -64.0801      20 -63.4616
      21 -65.2158      22 -63.9918      23 -64.6143      24 -65.7185      25 -64.6918
      26 -64.5395      27 -65.0186      28 -65.2824      29 -64.7230      30 -64.4931
      31 -64.8248      32 -65.0323      33 -64.5984      34 -64.8186      35 -64.9815
      36 -64.6513      37 -64.8403      38 -64.3060      39 -64.9861      40 -64.6298
      41 -65.2263      42 -64.1674      43 -65.4595      44 -63.4711      45 -65.2601
      46 -65.0828      47 -65.3573      48 -64.3002      49 -62.9187      50 -65.3351
      51 -64.1130      52 -65.1956      53 -88.3561      54 -88.8212      55 -89.0571
      56 -89.1442      57 -89.3900      58 -88.3838      59 -89.5199      60 -88.9260

 k-point     2 :       0.5000    0.0000    0.0000
  band No.  band energies     occupation 
    198      -2.6118      2.00000
    199      -2.3083      2.00000
    200      -2.2268      2.00000
    201      -1.7182      0.00000
    202      -1.3378      0.00000
    203      -1.1829      0.00000

 k-point     1 :       0.0000    0.0000    0.0000
  band No.  band energies     occupation 
    198      -2.6313      2.00000
    199      -2.2882      2.00000
    200      -2.2378      2.00000
    201      -1.7572      0.00000
    202      -1.3587      0.00000
    203      -1.2232      0.00000
```

The potential at each atom's core, in eV, is compared with that at the same site of the crystal. The atoms marked as inner give the shift between the two zeros, and the others show how far the face's influence reaches.

| Atom | Height (Å) | In the slab | In the crystal | Shift | Inner |
| --- | --- | --- | --- | --- | --- |
| Se 17 | −4.50 | −64.728 | −59.890 | −4.837 |  |
| Sn 53 | −4.47 | −88.356 | −84.404 | −3.952 |  |
| Se 18 | −4.33 | −64.828 | −59.864 | −4.964 |  |
| Se 19 | −4.22 | −64.080 | −59.888 | −4.192 |  |
| Se 20 | −4.12 | −63.462 | −59.910 | −3.551 |  |
| Se 21 | −3.60 | −65.216 | −59.910 | −5.306 |  |
| Si 5 | −3.14 | −95.859 | −90.764 | −5.094 |  |
| Se 22 | −3.13 | −63.992 | −59.888 | −4.103 |  |
| Si 6 | −2.99 | −95.888 | −90.764 | −5.124 |  |
| Se 24 | −2.86 | −65.719 | −59.890 | −5.828 |  |
| Sn 54 | −2.74 | −88.821 | −84.320 | −4.502 |  |
| Se 25 | −2.69 | −64.692 | −59.893 | −4.799 |  |
| Sn 55 | −2.66 | −89.057 | −84.404 | −4.653 |  |
| Se 23 | −2.43 | −64.614 | −59.864 | −4.750 |  |
| Se 27 | −2.43 | −65.019 | −59.868 | −5.151 |  |
| Se 28 | −2.34 | −65.282 | −59.917 | −5.366 |  |
| Se 26 | −2.34 | −64.540 | −59.897 | −4.642 |  |
| Si 7 | −1.78 | −95.688 | −90.754 | −4.935 | yes |
| Se 29 | −1.62 | −64.723 | −59.894 | −4.829 | yes |
| Se 30 | −1.60 | −64.493 | −59.877 | −4.616 | yes |
| Si 8 | −1.45 | −95.486 | −90.993 | −4.494 | yes |
| Sn 56 | −0.83 | −89.144 | −84.335 | −4.810 | yes |
| Se 31 | −0.80 | −64.825 | −59.897 | −4.928 | yes |
| Sn 57 | −0.80 | −89.390 | −84.426 | −4.964 | yes |
| Se 32 | −0.76 | −65.032 | −59.901 | −5.131 | yes |
| Se 33 | −0.65 | −64.598 | −59.927 | −4.671 | yes |
| O 1 | −0.16 | −127.296 | −122.888 | −4.409 | yes |
| Se 34 | −0.05 | −64.819 | −59.901 | −4.918 | yes |
| Se 35 | −0.03 | −64.981 | −59.951 | −5.031 | yes |
| Se 36 | 0.12 | −64.651 | −59.912 | −4.739 | yes |
| Si 9 | 0.15 | −95.855 | −90.795 | −5.059 | yes |
| O 2 | 0.20 | −127.386 | −122.897 | −4.489 | yes |
| Si 10 | 0.35 | −95.442 | −90.984 | −4.459 | yes |
| Se 37 | 0.73 | −64.840 | −59.879 | −4.962 | yes |
| Se 38 | 0.74 | −64.306 | −59.936 | −4.370 | yes |
| Si 11 | 0.96 | −96.019 | −90.841 | −5.178 | yes |
| Si 12 | 0.96 | −95.588 | −91.100 | −4.488 | yes |
| Se 39 | 1.17 | −64.986 | −59.936 | −5.050 | yes |
| Se 40 | 1.19 | −64.630 | −59.879 | −4.751 | yes |
| Si 13 | 1.56 | −95.814 | −90.984 | −4.830 | yes |
| O 3 | 1.71 | −127.468 | −122.897 | −4.571 | yes |
| Si 14 | 1.77 | −95.549 | −90.795 | −4.754 | yes |
| Se 41 | 1.79 | −65.226 | −59.912 | −5.314 | yes |
| Se 42 | 1.93 | −64.167 | −59.951 | −4.217 |  |
| Se 43 | 1.99 | −65.460 | −59.901 | −5.559 |  |
| O 4 | 2.05 | −127.497 | −122.888 | −4.609 |  |
| Se 45 | 2.72 | −65.260 | −59.901 | −5.359 |  |
| Se 44 | 2.80 | −63.471 | −59.927 | −3.544 |  |
| Sn 59 | 2.81 | −89.520 | −84.335 | −5.185 |  |
| Sn 58 | 2.82 | −88.384 | −84.426 | −3.957 |  |
| Si 15 | 2.85 | −95.237 | −90.993 | −4.244 |  |
| Se 46 | 3.13 | −65.083 | −59.897 | −5.186 |  |
| Si 16 | 3.24 | −96.056 | −90.753 | −5.303 |  |
| Se 48 | 3.62 | −64.300 | −59.894 | −4.406 |  |
| Se 47 | 3.76 | −65.357 | −59.877 | −5.480 |  |
| Se 51 | 4.05 | −64.113 | −59.897 | −4.216 |  |
| Se 49 | 4.25 | −62.919 | −59.916 | −3.002 |  |
| Sn 60 | 4.26 | −88.926 | −84.320 | −4.606 |  |
| Se 50 | 4.31 | −65.335 | −59.868 | −5.467 |  |
| Se 52 | 4.63 | −65.196 | −59.893 | −5.303 |  |

The 26 inner atoms' mean shift is −4.798 eV, with a scatter of 0.252 about a slope that, if it went on, would drop 0.08 eV from the middle to a side.

No band edges are taken from this face, since the inner cores' shifts scatter by 0.25 eV, so its middle isn't like the crystal. Its own highest filled level lies 5.38 and 5.26 eV under the vacuum below and above.

## The alignment

| Face | Ionisation energy, r²SCAN+rVV10 (eV) | Electron affinity (eV) |
| --- | --- | --- |
| (001) | 6.25 | 4.44 |

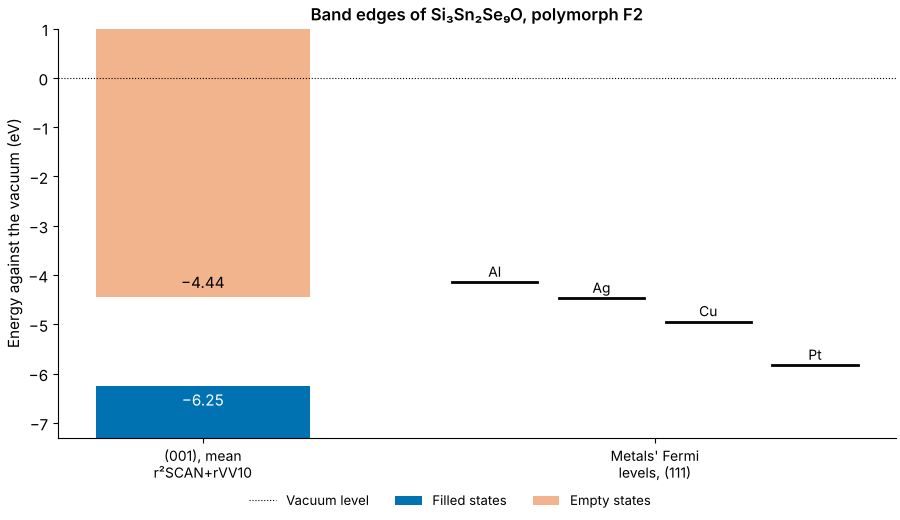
The band edges against the vacuum, face by face, beside the Fermi levels of metals as calculated in r²SCAN+rVV10. A mean is that of a slab's two unlike sides.

In r²SCAN+rVV10 the (001) slab has an empty level 0.19 eV below the conduction bottom, with 63% of it on the outer 22% of the atoms.

By the Schottky–Mott rule a metal of work function Φ has a barrier of Φ less the affinity for electrons, and of the ionisation energy less Φ for holes. A negative barrier means that carriers spill in. Real interfaces have states of their own, which draw the barriers toward a common value. The metals' work functions come from (111) slabs, calculated in r²SCAN+rVV10 by the same method. For each, the Fermi level and the planar average were:

```
Al, 9 layers, 20×20×1 mesh

 E-fermi :   4.0038     XC(G=0):  -7.6679     alpha+bet : -9.9940

−14.64 8.146; −13.14 8.146; −11.64 8.032; −10.14 3.371; −8.64 −3.695; −7.14 −11.490; −5.64 3.044; −4.14 −6.661; −2.64 −9.401; −1.14 3.188; 0.36 −9.142; 1.86 −6.858; 3.36 3.047; 4.86 −11.383; 6.36 −4.547; 7.86 2.814; 9.36 −13.411; 10.86 7.278; 12.36 8.130; 13.86 8.147; 15.36 8.145
```

So Al has 8.146 − (4.004) = 4.14 eV.

```
Ag, 9 layers, 20×20×1 mesh

 E-fermi :   3.0705     XC(G=0):  -8.9833     alpha+bet : -6.3007

−15.12 7.538; −13.62 7.537; −12.12 7.489; −10.62 5.384; −9.12 −10.134; −7.62 −4.396; −6.12 2.654; −4.62 −13.264; −3.12 0.235; −1.62 −0.237; −0.12 −13.071; 1.38 2.918; 2.88 −5.026; 4.38 −9.917; 5.88 3.656; 7.38 −9.875; 8.88 −4.741; 10.38 3.585; 11.88 7.450; 13.38 7.536; 14.88 7.538
```

So Ag has 7.538 − (3.070) = 4.47 eV.

```
Cu, 10 layers, 22×22×1 mesh

 E-fermi :   1.7365     XC(G=0):  -9.4817     alpha+bet : -7.3724

−14.81 6.679; −13.31 6.674; −11.81 6.627; −10.31 4.255; −8.81 −5.879; −7.31 −8.695; −5.81 −1.137; −4.31 0.255; −2.81 −7.567; −1.31 −7.301; 0.19 0.661; 1.69 −1.623; 3.19 −9.003; 4.69 −5.147; 6.19 1.355; 7.69 −3.765; 9.19 −9.046; 10.69 5.743; 12.19 6.656; 13.69 6.675; 15.19 6.680
```

So Cu has 6.679 − (1.736) = 4.94 eV.

```
Pt, 9 layers, 20×20×1 mesh

 E-fermi :   4.3449     XC(G=0): -10.1580     alpha+bet : -9.2344

−14.69 10.172; −13.19 10.170; −11.69 10.127; −10.19 6.765; −8.69 −10.223; −7.19 −10.721; −5.69 3.965; −4.19 −12.144; −2.69 −10.215; −1.19 3.995; 0.31 −12.902; 1.81 −9.117; 3.31 3.831; 4.81 −13.684; 6.31 −8.427; 7.81 4.113; 9.31 −14.334; 10.81 9.616; 12.31 10.164; 13.81 10.171; 15.31 10.172
```

So Pt has 10.172 − (4.345) = 5.83 eV.

The barriers are those on (001), as the mean of its two sides, in r²SCAN+rVV10, whose ionisation energy is 6.25 eV and affinity 4.44 eV.

| Metal | Φ on (111) (eV) | Barrier for electrons (eV) | Barrier for holes (eV) |
| --- | --- | --- | --- |
| Al | 4.14 | −0.29 | 2.11 |
| Ag | 4.47 | 0.03 | 1.78 |
| Cu | 4.94 | 0.51 | 1.31 |
| Pt | 5.83 | 1.39 | 0.42 |

## Wall times

VASP, r²SCAN+rVV10: the crystal of 60 atoms on a 3×3×2 mesh took 23 minutes on a machine with 16 CPU cores.

## Result

On (001), the lowest of the faces that give band edges in DFT, the ionisation energy is 6.25 ± 0.08 eV and the electron affinity 4.44 ± 0.08 eV in r²SCAN+rVV10, with a gap of 1.81 eV. These are the means of its two unlike sides. The error in eV is 0.029 for the inner cores' scatter, 0.079 for the field inside, 0.007 for the last step of the relaxation and 0.003 for the mesh, which combine as √(0.029² + 0.079² + 0.007² + 0.003²) = 0.084, and leaves out the functional's own.

By the Schottky–Mott rule, which ignores the interface's own states, the barrier for electrons from Al is none, and that for holes from Pt is 0.42 eV. Water's redox levels weren't simulated, so nothing is claimed about splitting it.

## Limits

The faces are clean and in vacuum. Water, adsorbates or another termination add dipoles, which would move these levels. Spin–orbit coupling is left out, and would move an edge that lies on a heavy element. (100) gives no band edges, since the inner cores' shifts scatter by 0.25 eV, so its middle isn't like the crystal. There is no hybrid correction, since its run on the slab didn't finish, so the gap is probably too narrow and the ionisation energy too small.

Further known sources of error: the mesh of k-points or wave vectors.
